# Phonon polaritons: La2Cr5O18, polymorph S2

The nominal charges in La2Cr5O18 are La +3, Cr +6 and O -2.

The modes are from r²SCAN+rVV10, and the response to a field from r²SCAN, in our DFT code.

Light and a polar vibration of the same frequency mix into a phonon polariton. Its wave vector is k = 2πν√ε(ν), where ε(ν) is ε∞ plus each mode's S/(ν₀² − ν²). The strengths S follow from the Born charges and the modes, and are printed in the log of the infrared spectrum.

With ε∞ of 3.634, 4.111 and 3.605 along x, y and z, and without damping, these give the following. A dash marks a negative permittivity, at which no wave travels. Only the diagonal is used, which is approximate in a crystal of this low symmetry.

| cm⁻¹ | ε xx | ε yy | ε zz | k/2π along x, y, z's fields (cm⁻¹) |
| --- | --- | --- | --- | --- |
| 15.4 | 9.29 | 10.39 | 9.88 | 47 50 48 |
| 30.4 | 9.47 | 10.73 | 10.18 | 94 100 97 |
| 45.4 | 9.83 | 8.01 | 10.81 | 142 128 149 |
| 60.4 | 10.57 | 10.67 | 12.36 | 196 197 212 |
| 75.4 | 17.59 | 11.53 | 88.36 | 316 256 709 |
| 90.4 | 10.25 | 12.51 | 39.78 | 289 320 570 |
| 105.4 | 10.44 | 14.85 | 8.38 | 340 406 305 |
| 120.4 | 16.48 | 24.73 | 16.49 | 489 599 489 |
| 135.4 | 41.00 | 15.52 | 112.76 | 867 533 1438 |
| 150.4 | 3.19 | 6.53 | 4.15 | 269 384 307 |
| 165.4 | -58.64 | 1695.37 | -22.14 | – 6810 – |
| 180.4 | -13.51 | 2.37 | -0.05 | – 278 – |
| 195.4 | -2.82 | -4.44 | -4.79 | – – – |
| 210.4 | -4.14 | 3.87 | -5.89 | – 414 – |
| 225.4 | 0.36 | 7.17 | 1.12 | 136 604 238 |
| 240.4 | 2.07 | 9.59 | 10.60 | 346 744 783 |
| 255.4 | 1.77 | -19.78 | 1.49 | 340 – 311 |
| 270.4 | 2.42 | 0.06 | 2.37 | 420 67 416 |
| 285.4 | 2.84 | 2.70 | 2.85 | 481 469 482 |
| 300.4 | 3.19 | 3.33 | 3.23 | 536 548 540 |
| 315.4 | 3.50 | 4.27 | 3.61 | 590 651 599 |
| 330.4 | 3.56 | 4.95 | 0.10 | 624 735 105 |
| 345.4 | 5.48 | 5.79 | 4.95 | 809 831 769 |
| 360.4 | 4.53 | 7.98 | 0.31 | 767 1018 199 |
| 375.4 | 8.94 | -1.84 | 3.50 | 1122 – 702 |
| 390.4 | -1.53 | 4.58 | -1.74 | – 835 – |
| 405.4 | 11.09 | 3.45 | 5.42 | 1350 753 944 |
| 420.4 | 2.20 | 4.63 | 3.32 | 624 905 766 |
| 435.4 | 2.98 | 8.92 | 3.63 | 751 1301 830 |
| 450.4 | 3.31 | 4.42 | 3.80 | 819 946 878 |
| 465.4 | 3.51 | 4.89 | 3.92 | 872 1030 921 |
| 480.4 | 3.66 | 5.16 | 4.02 | 919 1091 963 |
| 495.4 | 3.78 | 5.37 | 4.10 | 964 1148 1004 |
| 510.4 | 3.89 | 5.55 | 4.18 | 1007 1203 1044 |
| 525.4 | 3.99 | 5.73 | 4.26 | 1050 1257 1085 |
| 540.4 | 4.09 | 5.90 | 4.34 | 1094 1312 1126 |
| 555.4 | 4.23 | 6.07 | 4.43 | 1142 1368 1169 |
| 570.4 | 4.65 | 6.24 | 4.60 | 1230 1425 1223 |
| 585.4 | 4.11 | 6.43 | 4.46 | 1187 1485 1237 |
| 600.4 | 4.02 | 6.64 | 4.56 | 1204 1547 1282 |
| 615.4 | 4.23 | 6.86 | 4.66 | 1265 1612 1328 |
| 630.4 | 4.33 | 7.11 | 4.75 | 1312 1681 1374 |
| 645.4 | 4.42 | 7.40 | 4.85 | 1357 1756 1421 |
| 660.4 | 4.50 | 7.74 | 4.95 | 1401 1837 1469 |
| 675.4 | 4.59 | 8.15 | 5.07 | 1447 1928 1520 |
| 690.4 | 4.68 | 8.64 | 5.20 | 1493 2029 1574 |
| 705.4 | 4.78 | 9.27 | 5.36 | 1542 2148 1632 |
| 720.4 | 4.89 | 10.10 | 5.55 | 1593 2289 1696 |
| 735.4 | 5.02 | 11.25 | 5.79 | 1647 2467 1769 |
| 750.4 | 5.18 | 12.99 | 6.12 | 1707 2705 1856 |
| 765.4 | 5.39 | 15.95 | 6.62 | 1777 3057 1969 |
| 780.4 | 5.73 | 22.29 | 7.56 | 1868 3684 2146 |
| 795.4 | 6.64 | 47.74 | 10.58 | 2049 5496 2587 |
| 810.4 | 0.92 | -59.16 | -11.20 | 778 – – |
| 825.4 | 4.85 | -6.47 | 2.94 | 1818 – 1416 |
| 840.4 | 5.51 | -124.47 | 4.76 | 1973 – 1834 |
| 855.4 | 6.06 | -4.96 | 5.92 | 2105 – 2081 |
| 870.4 | 6.91 | 2.45 | 7.55 | 2287 1362 2391 |
| 885.4 | 0.70 | 78.87 | -5.46 | 742 7863 – |
| 900.4 | 6.67 | -8.22 | 6.58 | 2326 – 2309 |
| 915.4 | 7.98 | -3.33 | 9.01 | 2586 – 2748 |
| 930.4 | 9.81 | -1.27 | 13.03 | 2914 – 3358 |
| 945.4 | 13.70 | 0.74 | 27.95 | 3499 815 4999 |
| 960.4 | 134.81 | -5.33 | 2236.76 | 11151 – 45422 |
| 975.4 | 5.67 | -9.30 | -12.70 | 2322 – – |
| 990.4 | -7.91 | -0.14 | -5.22 | – – – |
| 1005.4 | -15.94 | 0.81 | -3.13 | – 903 – |
| 1020.4 | -4.64 | 1.51 | -1.24 | – 1255 – |
| 1035.4 | -1.79 | 2.75 | -0.26 | – 1718 – |
| 1050.4 | 3.81 | -2.84 | 1.90 | 2051 – 1447 |
| 1065.4 | -0.15 | 0.74 | 0.65 | – 917 862 |
| 1080.4 | 0.52 | 1.32 | 1.04 | 778 1241 1103 |
| 1095.4 | 0.96 | 1.63 | 1.33 | 1071 1399 1262 |
| 1110.4 | 1.28 | 1.85 | 1.55 | 1256 1510 1383 |
| 1125.4 | 1.53 | 2.02 | 1.74 | 1392 1599 1483 |
| 1140.4 | 1.73 | 2.16 | 1.89 | 1502 1676 1568 |
| 1155.4 | 1.90 | 2.28 | 2.02 | 1593 1745 1643 |
| 1170.4 | 2.04 | 2.39 | 2.14 | 1673 1808 1710 |
| 1185.4 | 2.16 | 2.48 | 2.23 | 1743 1867 1772 |
| 1200.4 | 2.27 | 2.56 | 2.32 | 1807 1922 1829 |
| 1215.4 | 2.36 | 2.64 | 2.40 | 1866 1975 1882 |
| 1230.4 | 2.44 | 2.71 | 2.47 | 1921 2025 1932 |
| 1245.4 | 2.51 | 2.77 | 2.53 | 1972 2074 1980 |
| 1260.4 | 2.57 | 2.83 | 2.58 | 2021 2121 2026 |
| 1275.4 | 2.63 | 2.88 | 2.63 | 2068 2166 2070 |
| 1290.4 | 2.68 | 2.93 | 2.68 | 2113 2210 2113 |
| 1305.4 | 2.73 | 2.98 | 2.72 | 2156 2253 2154 |
| 1320.4 | 2.77 | 3.02 | 2.76 | 2198 2296 2195 |
| 1335.4 | 2.81 | 3.06 | 2.80 | 2238 2337 2234 |

Where some of the whole tensor's principal values are negative and others positive the crystal is hyperbolic, and guides light on cones. These are the ranges over which the number of negative values stays the same, leaving out those narrower than 3 cm⁻¹:

| From (cm⁻¹) | To (cm⁻¹) | Signs |
| --- | --- | --- |
| 92 | 96 | one principal value negative |
| 145 | 149 | one principal value negative |
| 149 | 154 | one principal value negative |
| 166 | 173 | all three negative |
| 178 | 191 | one principal value negative |
| 191 | 197 | all three negative |
| 199 | 208 | one principal value negative |
| 208 | 217 | two negative |
| 218 | 223 | one principal value negative |
| 242 | 245 | one principal value negative |
| 252 | 269 | one principal value negative |
| 373 | 377 | one principal value negative |
| 407 | 412 | one principal value negative |
| 807 | 820 | two negative |
| 821 | 830 | one principal value negative |
| 840 | 865 | one principal value negative |
| 888 | 941 | one principal value negative |
| 961 | 964 | two negative |
| 967 | 977 | two negative |
| 978 | 981 | two negative |
| 982 | 992 | all three negative |
| 994 | 1001 | one principal value negative |
| 1001 | 1009 | two negative |
| 1009 | 1040 | two negative |
| 1040 | 1046 | one principal value negative |
| 1051 | 1057 | two negative |
| 1058 | 1069 | one principal value negative |

A flat face binds a surface polariton near where ε rises through −1, and a small sphere resonates where it rises through −2. Taking each axis as if it were isotropic, and leaving out crossings that lie within 1 cm⁻¹ of a mode with strength along that axis:

| Axis | ε = −1 (cm⁻¹) | ε = −2 (cm⁻¹) |
| --- | --- | --- |
| x | 85, 142, 149, 173, 201, 216, 379, 383, 410, 809, 885, 974, 994, 1042, 1056 | 142, 149, 173, 198, 213, 379, 383, 409, 809, 885, 974, 994, 1034, 1053 |
| y | 129, 133, 144, 176, 198, 236, 266, 376, 398, 438, 829, 863, 933, 949, 962, 984, 1053 | 129, 133, 143, 175, 197, 264, 375, 398, 829, 861, 924, 961, 981, 1051 |
| z | 96, 147, 179, 200, 215, 244, 360, 815, 886, 956, 1024 | 96, 147, 175, 178, 198, 213, 244, 359, 814, 886, 956, 1000, 1013 |

With a break of under 0.5 cm⁻¹ taken as none, the widest band in which ε is under −1 is 1001.3–1041.7 cm⁻¹ along x, 886.7–932.8 cm⁻¹ along y and 960.5–1000.3 cm⁻¹ along z. Such a band can end within 1 cm⁻¹ of a mode, and so at a crossing that the table leaves out.

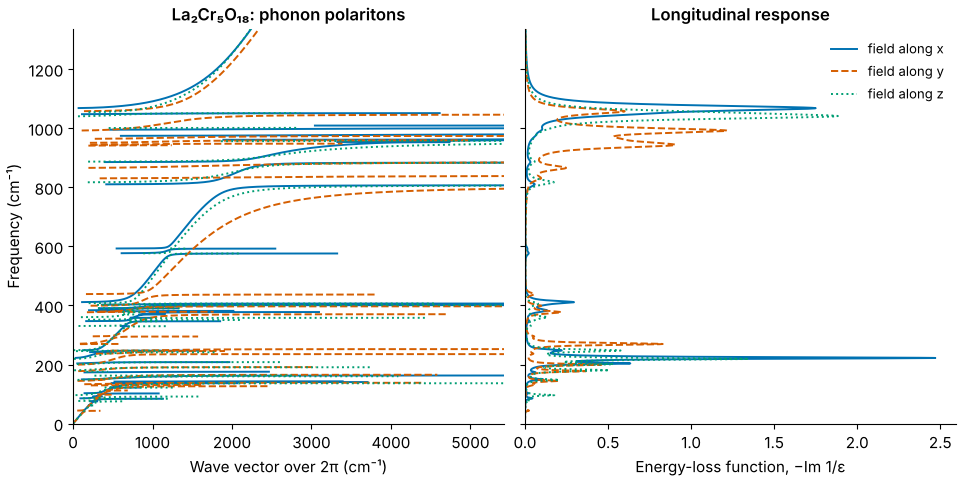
Left: the dispersion of light in polymorph S2 of La2Cr5O18, without damping, for a field along each Cartesian axis. No wave travels where a curve is missing. Right: the energy-loss function with the assumed widths, which peaks at the longitudinal frequencies.

The widest ranges over which it is hyperbolic without a break, on a grid with steps of 0.22 cm⁻¹, are 992–1069, 884–941 and 840–865 cm⁻¹.
